# Thermoelectric transport: Zr5Se4Xe12N24Cl12, polymorph S2

The bands are VASP's, in r²SCAN, with a Hubbard U where the polymorph has one.

The nominal charges in Zr5Se4Xe12N24Cl12 are Zr +4, Se +4, Xe +4, N -3 and Cl -1.

## Thermoelectric transport in Zr5Se4Xe12N24Cl12 (S2)

The values are those of state S2, which stands for the polymorph. The bands, and any rates of scattering, are those of the calculation of the carriers.

### From the bands alone

The Seebeck coefficient S is the mean entropy that a carrier takes with it, over its charge. It depends on how the time between collisions changes with energy, and not on its size, so with few carriers, all of one kind, the bands nearly settle it. Rigid bands are filled to each doping. Two simple models show how much it hangs on the scattering: one time for all carriers, and a rate in proportion to the density of states, as sound waves give. σ/τ is the conductivity for each second of that one time. A mean S is tr(σS)/tr σ, in which each direction counts by its conductivity, so off-diagonal terms can put it outside the three entries shown. The second model's rate can turn the sign of S, which is that model's doing and no prediction. Where heat excites about as many carriers as the doping gives, electrons and holes cancel in S, which then hangs on the gap and on the ratio of their times.

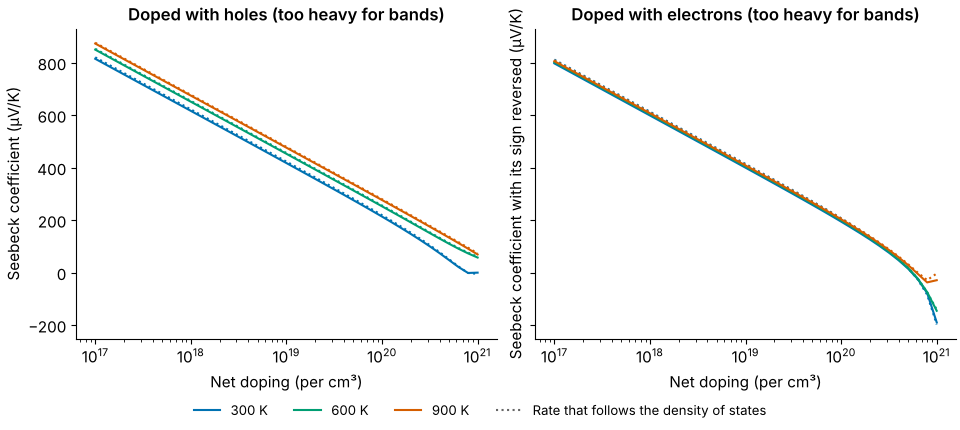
The Seebeck coefficient of Zr5Se4Xe12N24Cl12 (S2) from its bands alone, for grains side by side. Solid lines give every carrier the same time between collisions, and dotted ones a rate of scattering in proportion to the density of states. Where the carriers are too heavy for bands, the values are only formal.

With holes, which are too heavy for band transport, so that these are formal values, BoltzTraP2's sums give the following, with S in μV/K:

| T (K) | Net doping per cm³ | Fermi level into the band (eV) | S xx | S yy | S zz | Mean S | Mean S in the second model | σ/τ (S/(m s)) |
| --- | --- | --- | --- | --- | --- | --- | --- | --- |
| 300 | 10¹⁷ | −0.218 | +816 | +793 | +783 | +815 | +821 | 1.70×10¹⁴ |
| 300 | 3×10¹⁷ | −0.190 | +722 | +698 | +688 | +720 | +726 | 5.10×10¹⁴ |
| 300 | 10¹⁸ | −0.159 | +618 | +594 | +585 | +616 | +622 | 1.70×10¹⁵ |
| 300 | 3×10¹⁸ | −0.130 | +523 | +500 | +490 | +522 | +527 | 5.09×10¹⁵ |
| 300 | 10¹⁹ | −0.099 | +419 | +396 | +386 | +417 | +423 | 1.69×10¹⁶ |
| 300 | 3×10¹⁹ | −0.070 | +323 | +300 | +290 | +322 | +327 | 5.00×10¹⁶ |
| 300 | 10²⁰ | −0.036 | +215 | +193 | +182 | +213 | +219 | 1.59×10¹⁷ |
| 300 | 3×10²⁰ | 0.000 | +107 | +91 | +74 | +106 | +110 | 4.07×10¹⁷ |
| 300 | 10²¹ | +0.070 | +1 | +18 | −93 | 0 | −5 | 5.12×10¹⁷ |
| 600 | 10¹⁷ | −0.464 | +851 | +843 | +813 | +850 | +853 | 9.57×10¹³ |
| 600 | 3×10¹⁷ | −0.407 | +756 | +748 | +718 | +755 | +758 | 2.87×10¹⁴ |
| 600 | 10¹⁸ | −0.345 | +652 | +645 | +615 | +651 | +655 | 9.56×10¹⁴ |
| 600 | 3×10¹⁸ | −0.288 | +558 | +550 | +520 | +557 | +560 | 2.87×10¹⁵ |
| 600 | 10¹⁹ | −0.225 | +454 | +446 | +416 | +453 | +456 | 9.51×10¹⁵ |
| 600 | 3×10¹⁹ | −0.168 | +359 | +351 | +320 | +358 | +361 | 2.82×10¹⁶ |
| 600 | 10²⁰ | −0.103 | +254 | +247 | +213 | +253 | +256 | 9.01×10¹⁶ |
| 600 | 3×10²⁰ | −0.037 | +156 | +152 | +110 | +155 | +158 | 2.38×10¹⁷ |
| 600 | 10²¹ | +0.059 | +59 | +59 | −24 | +57 | +61 | 5.10×10¹⁷ |
| 900 | 10¹⁷ | −0.720 | +874 | +877 | +839 | +873 | +876 | 6.61×10¹³ |
| 900 | 3×10¹⁷ | −0.635 | +779 | +782 | +744 | +778 | +782 | 1.98×10¹⁴ |
| 900 | 10¹⁸ | −0.542 | +675 | +679 | +640 | +675 | +678 | 6.60×10¹⁴ |
| 900 | 3×10¹⁸ | −0.456 | +581 | +584 | +545 | +580 | +583 | 1.98×10¹⁵ |
| 900 | 10¹⁹ | −0.363 | +477 | +480 | +442 | +476 | +479 | 6.58×10¹⁵ |
| 900 | 3×10¹⁹ | −0.277 | +382 | +385 | +346 | +381 | +384 | 1.95×10¹⁶ |
| 900 | 10²⁰ | −0.180 | +277 | +282 | +241 | +277 | +280 | 6.31×10¹⁶ |
| 900 | 3×10²⁰ | −0.086 | +180 | +187 | +141 | +180 | +183 | 1.72×10¹⁷ |
| 900 | 10²¹ | +0.041 | +70 | +88 | +29 | +69 | +73 | 4.13×10¹⁷ |

With four different tenths of the k-points left out of the fit, the mean S at 300 K and 10¹⁹ holes per cm³ is +417.2, +417.2, +417.5 and +417.3.

With electrons, which are too heavy for band transport, so that these are formal values, BoltzTraP2's sums give the following, with S in μV/K:

| T (K) | Net doping per cm³ | Fermi level into the band (eV) | S xx | S yy | S zz | Mean S | Mean S in the second model | σ/τ (S/(m s)) |
| --- | --- | --- | --- | --- | --- | --- | --- | --- |
| 300 | 10¹⁷ | −0.209 | −797 | −744 | −749 | −797 | −812 | 5.41×10¹⁴ |
| 300 | 3×10¹⁷ | −0.180 | −703 | −650 | −655 | −703 | −717 | 1.62×10¹⁵ |
| 300 | 10¹⁸ | −0.149 | −599 | −546 | −551 | −599 | −613 | 5.41×10¹⁵ |
| 300 | 3×10¹⁸ | −0.121 | −504 | −451 | −456 | −504 | −518 | 1.62×10¹⁶ |
| 300 | 10¹⁹ | −0.089 | −400 | −347 | −352 | −400 | −414 | 5.38×10¹⁶ |
| 300 | 3×10¹⁹ | −0.060 | −304 | −251 | −256 | −304 | −318 | 1.60×10¹⁷ |
| 300 | 10²⁰ | −0.024 | −194 | −143 | −148 | −194 | −207 | 5.14×10¹⁷ |
| 300 | 3×10²⁰ | +0.018 | −82 | −37 | −45 | −82 | −90 | 1.33×10¹⁸ |
| 300 | 10²¹ | +0.135 | +190 | −56 | +159 | +190 | +198 | 5.36×10¹⁷ |
| 600 | 10¹⁷ | −0.440 | −802 | −1026 | −778 | −802 | −807 | 3.53×10¹⁴ |
| 600 | 3×10¹⁷ | −0.383 | −707 | −932 | −683 | −707 | −712 | 1.06×10¹⁵ |
| 600 | 10¹⁸ | −0.320 | −604 | −828 | −580 | −604 | −609 | 3.53×10¹⁵ |
| 600 | 3×10¹⁸ | −0.263 | −509 | −734 | −485 | −509 | −514 | 1.06×10¹⁶ |
| 600 | 10¹⁹ | −0.201 | −404 | −633 | −381 | −404 | −409 | 3.50×10¹⁶ |
| 600 | 3×10¹⁹ | −0.143 | −308 | −545 | −285 | −308 | −313 | 1.04×10¹⁷ |
| 600 | 10²⁰ | −0.075 | −199 | −467 | −176 | −199 | −203 | 3.27×10¹⁷ |
| 600 | 3×10²⁰ | −0.002 | −85 | −453 | −67 | −85 | −88 | 8.07×10¹⁷ |
| 600 | 10²¹ | +0.179 | +146 | −413 | +95 | +146 | +141 | 3.92×10¹⁷ |
| 900 | 10¹⁷ | −0.676 | −806 | −1189 | −791 | −806 | −809 | 2.52×10¹⁴ |
| 900 | 3×10¹⁷ | −0.591 | −711 | −1094 | −697 | −711 | −715 | 7.55×10¹⁴ |
| 900 | 10¹⁸ | −0.498 | −607 | −990 | −593 | −607 | −611 | 2.51×10¹⁵ |
| 900 | 3×10¹⁸ | −0.412 | −513 | −896 | −498 | −513 | −516 | 7.53×10¹⁵ |
| 900 | 10¹⁹ | −0.318 | −408 | −792 | −394 | −408 | −412 | 2.50×10¹⁶ |
| 900 | 3×10¹⁹ | −0.231 | −312 | −697 | −298 | −312 | −316 | 7.37×10¹⁶ |
| 900 | 10²⁰ | −0.132 | −203 | −593 | −190 | −203 | −206 | 2.31×10¹⁷ |
| 900 | 3×10²⁰ | −0.026 | −92 | −492 | −83 | −92 | −95 | 5.66×10¹⁷ |
| 900 | 10²¹ | +0.203 | +30 | −263 | −20 | +29 | +3 | 4.71×10¹⁷ |

With four different tenths of the k-points left out of the fit, the mean S at 300 K and 10¹⁹ electrons per cm³ is −399.8, −399.9, −400.1 and −399.9.

### Limits

The error bar on a Seebeck coefficient from the bands alone is its largest change when a tenth of the k-points is left out of the fit. That covers the sampling alone, and not the functional or the model. Spin–orbit coupling is left out of S2, though heavy elements make up much of a band edge in the run that relaxed the cell, so that side's mass is uncertain. No power factor is given for holes. The holes' conductivity mass is over 3 electron masses, so they would go only about an atomic spacing between collisions, and band transport doesn't describe them. No power factor is given for electrons. The electrons' conductivity mass is over 3 electron masses, so they would go only about an atomic spacing between collisions, and band transport doesn't describe them. The holes are so heavy that they may hop, and the Seebeck coefficient of a band then doesn't apply. The electrons are so heavy that they may hop, and the Seebeck coefficient of a band then doesn't apply. The bands are taken as rigid, and as they are at 0 K. Whether the crystal can be doped so far, or survives these temperatures, isn't decided here.
